# Inelastic neutron scattering: Y12ZnSn4, polymorph F1

Y12ZnSn4 is treated as an alloy, with no charges.

The phonons here are calculated in the learned interatomic potential that was used for the structure search.

A neutron that creates a phonon loses that phonon's energy, so the scattering at each momentum transfer Q maps the spectrum. For one mode of angular frequency ω and eigenvector e, the strength is |Σ b·exp(−Q·U·Q/2)·(Q·e)/√m|²·(n + 1)·ħ/(2ω). Σ runs over the primitive cell's N atoms, b is the natural element's coherent scattering length in pymatgen's table, U the atom's mean square displacement, m its mass and n the mode's occupation. The dynamical matrix is taken at Q with the atoms' positions in its phases, so e already holds the phase factor through which the atoms interfere. S(Q, E) is the sum of the strengths in an energy bin, averaged over the directions of Q, and divided by N and by the bin's width. Modes under 0.1 THz are left out.

Polymorph F1 is an ensemble of orderings, and the values are those of ordering F1-1 (C2/m, 17 atoms) alone. It stands for 95% of the weight at 300 K, which is its own and that of any other orderings that weren't calculated and are assigned to it. It is periodic, so disorder among the sites isn't included.

## Polymorph F1

The phonons are the learned potential's, from a supercell of 1564 atoms. In each of 40 shells of Q, 0.25 1/Å thick, 100 vectors were drawn at random. The table gives S(Q, E) in thousandths of fm² per meV and atom, averaged over ranges of Q in 1/Å. Empty rows are skipped. Below the optical modes the scattering comes from few of the vectors, and is the least sure. Warming fills the low modes, but its thermal factor also weakens every one-phonon line, so the warm spectrum can lie under the cold one at high energies.

| Energy (meV) | 20 K, Q 0 to 2 | 20 K, Q 2 to 4 | 20 K, Q 4 to 6 | 20 K, Q 6 to 8 | 20 K, Q 8 to 10 | 300 K, Q 2 to 10 |
| --- | --- | --- | --- | --- | --- | --- |
| 0.0 to 0.6 | 0.0 | 0.0 | 0.0 | 0.0 | 0.0 | 0.0 |
| 0.6 to 1.3 | 0.2 | 0.5 | 60.1 | 96.4 | 12.8 | 347.0 |
| 1.3 to 1.9 | 0.1 | 0.2 | 34.6 | 43.7 | 30.2 | 187.9 |
| 1.9 to 2.5 | 0.3 | 9.1 | 22.5 | 49.2 | 100.6 | 250.7 |
| 2.5 to 3.2 | 0.3 | 11.5 | 34.8 | 30.9 | 66.6 | 194.7 |
| 3.2 to 3.8 | 0.6 | 8.6 | 47.0 | 65.3 | 132.6 | 279.5 |
| 3.8 to 4.4 | 0.6 | 28.3 | 31.9 | 71.4 | 131.3 | 262.2 |
| 4.4 to 5.1 | 1.1 | 27.7 | 45.3 | 137.1 | 186.5 | 352.2 |
| 5.1 to 5.7 | 1.9 | 37.9 | 95.7 | 216.6 | 317.1 | 526.4 |
| 5.7 to 6.3 | 1.8 | 37.9 | 94.8 | 177.5 | 313.2 | 450.2 |
| 6.3 to 7.0 | 2.1 | 49.1 | 123.5 | 221.9 | 362.4 | 511.3 |
| 7.0 to 7.6 | 2.5 | 55.0 | 137.7 | 242.2 | 401.9 | 524.9 |
| 7.6 to 8.2 | 2.5 | 48.5 | 132.8 | 244.3 | 383.4 | 482.8 |
| 8.2 to 8.9 | 3.3 | 57.0 | 143.0 | 270.4 | 414.1 | 497.8 |
| 8.9 to 9.5 | 4.0 | 62.3 | 156.3 | 297.2 | 447.4 | 516.7 |
| 9.5 to 10.1 | 5.5 | 52.5 | 141.9 | 272.2 | 371.4 | 430.8 |
| 10.1 to 10.7 | 4.5 | 49.5 | 120.9 | 222.4 | 366.6 | 366.6 |
| 10.7 to 11.4 | 6.5 | 58.9 | 167.6 | 287.5 | 456.3 | 448.8 |
| 11.4 to 12.0 | 7.5 | 69.9 | 177.0 | 339.4 | 524.4 | 494.0 |
| 12.0 to 12.6 | 6.1 | 59.6 | 157.0 | 285.8 | 464.6 | 412.5 |
| 12.6 to 13.3 | 7.8 | 54.5 | 152.5 | 286.2 | 416.4 | 377.3 |
| 13.3 to 13.9 | 6.8 | 49.2 | 139.2 | 248.9 | 366.8 | 320.6 |
| 13.9 to 14.5 | 8.5 | 56.7 | 153.0 | 280.7 | 403.5 | 346.7 |
| 14.5 to 15.2 | 8.4 | 54.0 | 144.0 | 254.4 | 401.0 | 317.9 |
| 15.2 to 15.8 | 9.0 | 53.2 | 141.1 | 257.6 | 442.7 | 324.1 |
| 15.8 to 16.4 | 8.5 | 51.1 | 137.9 | 264.3 | 425.6 | 307.2 |
| 16.4 to 17.1 | 7.9 | 49.2 | 124.9 | 241.4 | 364.0 | 270.1 |
| 17.1 to 17.7 | 8.1 | 41.7 | 116.4 | 208.3 | 332.1 | 234.9 |
| 17.7 to 18.3 | 7.8 | 43.9 | 114.2 | 212.6 | 327.7 | 230.9 |
| 18.3 to 19.0 | 9.2 | 46.1 | 119.5 | 221.2 | 365.4 | 239.0 |
| 19.0 to 19.6 | 7.0 | 37.5 | 96.6 | 190.7 | 271.1 | 187.3 |
| 19.6 to 20.2 | 4.6 | 20.3 | 51.4 | 103.7 | 153.2 | 102.3 |
| 20.2 to 20.9 | 2.4 | 12.5 | 34.6 | 60.9 | 100.6 | 64.7 |
| 20.9 to 21.5 | 3.1 | 15.5 | 39.2 | 80.1 | 118.6 | 77.2 |
| 21.5 to 22.1 | 4.5 | 21.6 | 59.4 | 111.6 | 171.6 | 108.3 |
| 22.1 to 22.8 | 5.6 | 24.8 | 66.8 | 117.5 | 193.7 | 117.7 |
| 22.8 to 23.4 | 5.7 | 27.6 | 72.4 | 139.6 | 199.1 | 127.8 |
| 23.4 to 24.0 | 2.3 | 9.7 | 26.6 | 48.2 | 73.5 | 45.5 |
| 24.0 to 24.7 | 0.8 | 4.2 | 12.0 | 16.5 | 33.1 | 18.8 |

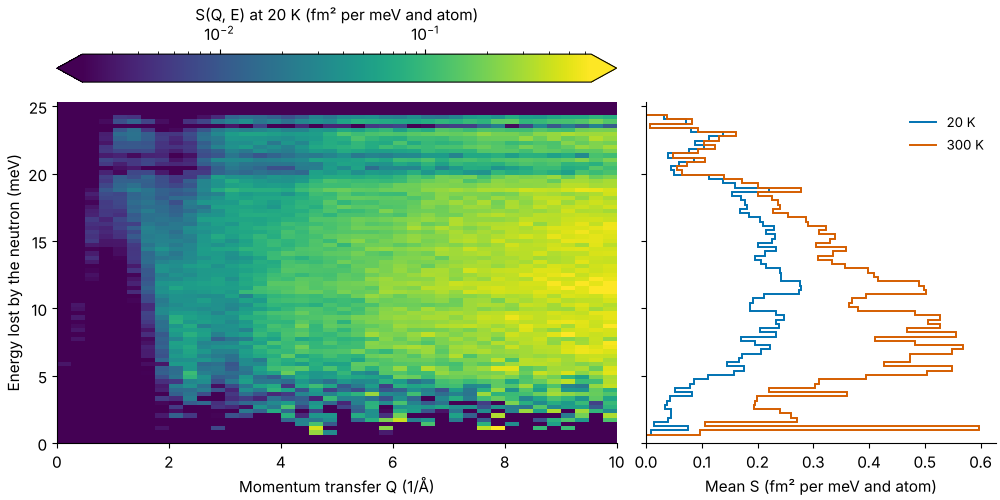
The coherent one-phonon scattering by a powder of F1 at 20 K (left, on a logarithmic scale), and its mean over Q from 2 to 10 1/Å at two temperatures (right). The speckle comes from sampling 100 vectors in each shell of Q.

These are the peaks of the mean spectrum at 20 K. A peak is a bin, 0.32 meV wide, that stands over three combined standard errors above the dip between it and any higher one. The search starts after the first bin that lies wholly above 0.1 THz, and at most the ten highest are listed.

| Energy (meV) | THz | S (fm² per meV and atom) | Standard error of S over ten batches of directions |
| --- | --- | --- | --- |
| 7.1 | 1.72 | 0.2227 | ±0.0098 |
| 9.3 | 2.26 | 0.2476 | ±0.0063 |
| 11.5 | 2.79 | 0.2787 | ±0.0118 |
| 14.4 | 3.48 | 0.2329 | ±0.0075 |
| 15.3 | 3.71 | 0.2316 | ±0.0058 |
| 18.8 | 4.55 | 0.2211 | ±0.0041 |
| 21.0 | 5.08 | 0.0869 | ±0.0043 |
| 22.0 | 5.31 | 0.1042 | ±0.0031 |
| 22.9 | 5.54 | 0.1383 | ±0.0040 |
| 23.9 | 5.77 | 0.0718 | ±0.0026 |

## Limits

As a test, six supercells were drawn from the harmonic phonons' own distribution of displacements, with zero-point motion. This is the rms force that the harmonic constants miss in them, as a share of the whole, at the first of 100, 300 and 600 K where it passes 40%. The test's supercell is smaller than the phonons', and has harmonic constants of its own. A large share need not shift an element's mean frequency much.

| T (K) | All atoms of F1 | Zn | Y | Sn |
| --- | --- | --- | --- | --- |
| 600 | 26% | 40% | 25% | 27% |

The bars cover the sampling alone. Incoherent scattering, absorption, scattering by several phonons and the modes' widths are left out, as is which Q and E an instrument can reach. For Zn in F1 40% of the rms force isn't harmonic at 600 K, so that element's motion is rough from there.
